# The orderings of Cs5NaSb2O8 on framework F2

The nominal charges in Cs5NaSb2O8 are Cs +1, Na +1, Sb +5 and O -2. This lists ways in which its elements can be arranged on one framework, each relaxed, atoms and cell together. These energies come from a learned interatomic potential, not from DFT, and are for static structures at zero pressure.

Framework F2 was taken from state S397. In its cell of 64 atoms, Na and Cs share sites, which gives 10626 arrangements. With the shared sites taken as alike it has space group Pc, and 4 symmetry operations map the cell on itself. 850 distinct ones were relaxed. A lattice cluster expansion proposed most of them, by importance sampling, but every energy is the potential's own. In 320 the atoms left the framework as they relaxed.

The mean cell, in Å and degrees: a 10.803, b 10.972, c 14.670, α 74.1, β 74.7, γ 106.1
Its other atoms, in fractional coordinates:
Sb 0.983 0.983 0.114
Sb 0.594 0.096 0.887
Sb 0.157 0.219 0.617
Sb 0.772 0.335 0.381
Sb 0.479 0.489 0.112
Sb 0.095 0.597 0.886
Sb 0.660 0.715 0.619
Sb 0.274 0.835 0.380
O 0.439 0.950 0.974
O 0.656 0.183 0.964
O 0.555 0.206 0.794
O 0.543 0.363 0.163
O 0.401 0.439 0.029
O 0.623 0.651 0.039
O 0.861 0.993 0.218
O 0.720 0.039 0.826
O 0.576 0.828 0.650
O 0.914 0.347 0.277
O 0.629 0.172 0.428
O 0.828 0.348 0.485
O 0.714 0.475 0.342
O 0.189 0.110 0.717
O 0.323 0.341 0.518
O 0.061 0.118 0.559
O 0.938 0.456 0.974
O 0.170 0.684 0.958
O 0.058 0.711 0.792
O 0.049 0.856 0.162
O 0.905 0.936 0.029
O 0.126 0.147 0.041
O 0.356 0.506 0.209
O 0.214 0.531 0.825
O 0.065 0.320 0.663
O 0.424 0.853 0.282
O 0.133 0.674 0.420
O 0.319 0.841 0.486
O 0.221 0.973 0.340
O 0.702 0.633 0.722
O 0.817 0.815 0.511
O 0.550 0.595 0.584
The shared sites:
1 0.777 0.084 0.624
2 0.905 0.702 0.368
3 0.863 0.863 0.866
4 0.727 0.218 0.142
5 0.844 0.604 0.121
6 0.219 0.969 0.898
7 0.110 0.365 0.107
8 0.471 0.730 0.875
9 0.528 0.330 0.607
10 0.884 0.451 0.632
11 0.136 0.436 0.390
12 0.005 0.066 0.362
13 0.276 0.575 0.625
14 0.397 0.206 0.374
15 0.361 0.363 0.868
16 0.229 0.723 0.132
17 0.347 0.106 0.121
18 0.714 0.468 0.895
19 0.606 0.862 0.110
20 0.976 0.233 0.879
21 0.027 0.843 0.608
22 0.370 0.933 0.641
23 0.623 0.933 0.405
24 0.513 0.576 0.371

Each line gives the elements on the shared sites in that order, the space group before relaxing if it isn't P1, the number of arrangements that symmetry makes the same as this one, the relaxed volume in Å³/atom, and the energy in meV per atom above the lowest state of Cs5NaSb2O8 that the search found. These are the 100 lowest of the 850, in no order.

Cs Cs Cs Cs Cs Cs Cs Cs Cs Cs Na Na Na Cs Cs Cs Cs Cs Cs Na Cs Cs Cs Cs, ×4, 23.21, +23.1, left the framework
Cs Cs Cs Cs Cs Cs Cs Cs Na Cs Cs Cs Na Na Cs Cs Cs Cs Cs Cs Cs Cs Na Cs, Cc, ×2, 22.99, +26.0
Na Cs Cs Cs Cs Cs Na Cs Cs Cs Cs Cs Na Cs Cs Cs Cs Cs Cs Cs Cs Cs Na Cs, ×4, 23.04, +20.2, left the framework
Cs Cs Cs Cs Cs Cs Na Cs Cs Cs Cs Cs Na Cs Cs Cs Cs Na Cs Na Cs Cs Cs Cs, ×4, 23.07, +25.2, left the framework
Cs Cs Cs Cs Cs Cs Cs Cs Cs Cs Na Cs Na Cs Cs Cs Cs Cs Na Na Cs Cs Cs Cs, ×4, 22.66, +10.1, left the framework
Cs Cs Cs Cs Cs Na Na Cs Cs Cs Cs Cs Cs Cs Cs Cs Cs Cs Cs Cs Na Cs Cs Na, ×4, 22.97, +25.7
Cs Cs Cs Cs Cs Cs Cs Na Cs Cs Na Cs Na Cs Cs Cs Cs Cs Cs Cs Cs Cs Cs Na, ×4, 23.07, +23.9, left the framework
Cs Cs Cs Cs Cs Cs Cs Na Cs Cs Cs Cs Na Cs Cs Na Cs Cs Na Cs Cs Cs Cs Cs, ×4, 23.09, +26.1, left the framework
Cs Cs Cs Cs Cs Cs Cs Cs Cs Cs Cs Cs Cs Cs Cs Na Na Na Cs Cs Na Cs Cs Cs, ×4, 23.18, +24.7, left the framework
Cs Cs Cs Cs Cs Cs Cs Na Cs Cs Cs Cs Na Na Cs Cs Cs Cs Cs Cs Cs Cs Na Cs, ×4, 22.99, +25.0
Na Cs Cs Cs Cs Cs Na Cs Cs Cs Cs Cs Na Cs Cs Cs Cs Cs Cs Na Cs Cs Cs Cs, ×4, 22.86, +20.7, left the framework
Cs Cs Cs Cs Cs Cs Na Na Cs Cs Cs Cs Na Cs Cs Cs Cs Cs Cs Na Cs Cs Cs Cs, ×4, 22.84, +18.1, left the framework
Na Cs Cs Cs Cs Cs Cs Cs Cs Cs Na Cs Cs Cs Cs Cs Cs Cs Na Cs Cs Cs Na Cs, ×4, 22.90, +18.3, left the framework
Cs Cs Cs Cs Cs Cs Na Cs Cs Cs Na Cs Na Cs Cs Cs Cs Cs Cs Na Cs Cs Cs Cs, ×4, 22.57, +7.2, left the framework
Cs Cs Cs Cs Na Cs Cs Cs Cs Cs Cs Cs Cs Na Cs Cs Cs Cs Na Cs Na Cs Cs Cs, ×4, 23.03, +26.4, left the framework
Cs Cs Cs Cs Na Na Cs Cs Cs Na Cs Na Cs Cs Cs Cs Cs Cs Cs Cs Cs Cs Cs Cs, ×4, 23.21, +26.0, left the framework
Cs Cs Cs Cs Cs Cs Cs Cs Na Cs Cs Cs Cs Cs Cs Cs Cs Na Na Cs Cs Cs Na Cs, ×4, 22.96, +20.7, left the framework
Cs Cs Cs Cs Na Cs Cs Cs Na Cs Cs Cs Cs Cs Cs Cs Na Na Cs Cs Cs Cs Cs Cs, ×4, 22.98, +25.2
Cs Na Cs Cs Na Cs Cs Cs Cs Cs Cs Cs Na Na Cs Cs Cs Cs Cs Cs Cs Cs Cs Cs, ×4, 22.95, +22.0
Cs Cs Cs Na Cs Cs Cs Cs Cs Cs Na Cs Na Cs Cs Cs Cs Cs Cs Na Cs Cs Cs Cs, ×4, 23.04, +24.4, left the framework
Na Na Cs Cs Cs Cs Cs Cs Na Cs Cs Cs Cs Cs Cs Cs Cs Cs Cs Cs Cs Cs Na Cs, Cc, ×2, 23.45, +23.7, left the framework
Cs Cs Cs Cs Cs Cs Cs Cs Na Cs Na Cs Na Cs Cs Cs Cs Cs Cs Cs Cs Cs Na Cs, ×4, 23.03, +21.5
Na Cs Cs Cs Cs Cs Cs Cs Cs Cs Cs Cs Cs Cs Cs Na Cs Cs Cs Na Cs Cs Na Cs, ×4, 23.02, +23.0, left the framework
Cs Cs Cs Cs Cs Cs Na Na Cs Cs Cs Cs Cs Cs Cs Cs Cs Cs Na Cs Cs Cs Na Cs, ×4, 22.92, +21.1, left the framework
Cs Cs Cs Cs Cs Cs Cs Na Cs Cs Na Cs Na Cs Cs Cs Cs Cs Cs Na Cs Cs Cs Cs, ×4, 22.74, +20.3, left the framework
Cs Cs Cs Cs Cs Na Na Cs Cs Cs Na Cs Cs Cs Cs Cs Cs Cs Cs Cs Cs Cs Na Cs, ×4, 23.00, +24.4, left the framework
Cs Cs Cs Cs Na Na Cs Cs Cs Cs Cs Cs Cs Na Cs Cs Na Cs Cs Cs Cs Cs Cs Cs, ×4, 22.82, +14.0, left the framework
Cs Cs Cs Cs Cs Cs Na Cs Cs Cs Cs Cs Na Cs Cs Cs Cs Cs Na Na Cs Cs Cs Cs, ×4, 22.84, +21.5, left the framework
Cs Na Cs Cs Cs Cs Cs Cs Cs Cs Cs Cs Cs Cs Cs Cs Na Na Cs Cs Cs Cs Cs Na, ×4, 22.88, +25.9, left the framework
Cs Na Cs Cs Cs Cs Cs Cs Na Cs Cs Cs Cs Cs Cs Cs Cs Na Cs Cs Cs Cs Na Cs, ×4, 23.04, +26.4
Cs Na Cs Cs Na Na Cs Cs Cs Cs Cs Cs Cs Cs Cs Cs Cs Cs Cs Cs Na Cs Cs Cs, ×4, 22.68, +10.0, left the framework
Cs Cs Na Cs Cs Cs Cs Na Cs Cs Na Cs Na Cs Cs Cs Cs Cs Cs Cs Cs Cs Cs Cs, ×4, 23.12, +26.5
Cs Cs Cs Cs Na Cs Cs Cs Cs Cs Cs Cs Na Na Cs Cs Cs Na Cs Cs Cs Cs Cs Cs, ×4, 22.96, +26.5
Cs Cs Cs Cs Cs Cs Na Na Cs Cs Cs Cs Cs Cs Cs Cs Na Cs Cs Na Cs Cs Cs Cs, ×4, 22.91, +24.9
Na Cs Cs Cs Cs Cs Cs Cs Cs Cs Na Cs Cs Cs Cs Cs Cs Cs Cs Na Na Cs Cs Cs, ×4, 22.95, +26.1
Na Cs Cs Na Cs Cs Cs Cs Cs Cs Na Cs Cs Cs Cs Cs Cs Cs Cs Cs Cs Cs Na Cs, ×4, 23.12, +26.3, left the framework
Na Na Cs Cs Cs Cs Cs Cs Cs Cs Na Cs Cs Cs Cs Cs Cs Cs Cs Cs Cs Cs Na Cs, ×4, 22.91, +26.1
Na Na Cs Cs Cs Na Cs Cs Na Cs Cs Cs Cs Cs Cs Cs Cs Cs Cs Cs Cs Cs Cs Cs, ×4, 23.16, +25.7
Cs Cs Cs Cs Cs Na Cs Cs Na Cs Cs Cs Cs Cs Cs Cs Cs Na Cs Cs Na Cs Cs Cs, ×2, 22.44, +25.6
Cs Cs Cs Cs Na Na Cs Cs Cs Cs Cs Cs Cs Na Cs Cs Cs Cs Cs Cs Cs Cs Na Cs, ×4, 23.03, +25.3, left the framework
Cs Na Cs Cs Cs Cs Cs Cs Na Cs Cs Cs Na Na Cs Cs Cs Cs Cs Cs Cs Cs Cs Cs, ×4, 22.92, +24.8
Cs Cs Cs Cs Cs Cs Cs Na Cs Cs Cs Cs Na Cs Cs Cs Cs Cs Na Cs Na Cs Cs Cs, ×4, 22.93, +25.2, left the framework
Na Cs Cs Cs Cs Cs Cs Cs Cs Cs Na Cs Cs Cs Cs Cs Cs Cs Na Cs Na Cs Cs Cs, ×4, 22.98, +26.1, left the framework
Cs Cs Cs Cs Cs Cs Na Na Cs Cs Na Cs Na Cs Cs Cs Cs Cs Cs Cs Cs Cs Cs Cs, ×4, 22.60, +11.7, left the framework
Na Na Cs Cs Cs Na Cs Cs Cs Cs Cs Cs Cs Cs Cs Cs Cs Cs Cs Cs Na Cs Cs Cs, ×4, 22.91, +26.4
Cs Cs Cs Cs Cs Na Cs Cs Na Cs Cs Cs Cs Na Cs Cs Na Cs Cs Cs Cs Cs Cs Cs, ×4, 22.63, +7.9, left the framework
Cs Cs Cs Na Cs Cs Na Cs Cs Cs Na Cs Na Cs Cs Cs Cs Cs Cs Cs Cs Cs Cs Cs, ×4, 22.80, +23.9, left the framework
Cs Na Cs Cs Cs Cs Cs Cs Cs Cs Cs Cs Na Na Cs Cs Cs Cs Cs Cs Na Cs Cs Cs, ×4, 23.04, +26.2
Cs Cs Na Cs Cs Cs Cs Cs Cs Cs Na Cs Cs Cs Cs Cs Cs Cs Na Na Cs Cs Cs Cs, ×4, 23.12, +25.6, left the framework
Cs Na Cs Cs Cs Cs Cs Cs Na Cs Cs Cs Cs Cs Cs Cs Na Cs Cs Cs Na Cs Cs Cs, ×4, 22.80, +14.9, left the framework
Na Na Cs Cs Cs Cs Cs Cs Cs Cs Cs Cs Na Na Cs Cs Cs Cs Cs Cs Cs Cs Cs Cs, Pc, ×1, 22.87, +17.6
Cs Cs Cs Cs Cs Cs Cs Na Cs Cs Na Cs Na Na Cs Cs Cs Cs Cs Cs Cs Cs Cs Cs, ×4, 23.01, +22.4, left the framework
Cs Cs Cs Cs Na Na Cs Cs Cs Cs Cs Cs Cs Cs Cs Cs Cs Cs Na Na Cs Cs Cs Cs, ×4, 23.22, +25.5
Cs Na Cs Cs Cs Cs Cs Cs Cs Cs Cs Cs Cs Cs Cs Cs Na Na Cs Cs Na Cs Cs Cs, ×4, 22.65, +8.8, left the framework
Cs Cs Cs Cs Cs Cs Cs Na Cs Cs Na Cs Na Cs Cs Cs Cs Cs Na Cs Cs Cs Cs Cs, ×4, 22.66, +9.6, left the framework
Na Na Cs Cs Cs Cs Cs Cs Cs Cs Cs Cs Na Cs Cs Cs Cs Cs Na Cs Cs Cs Cs Cs, ×4, 22.97, +26.0
Cs Cs Cs Cs Cs Cs Cs Na Cs Cs Na Cs Na Cs Cs Cs Na Cs Cs Cs Cs Cs Cs Cs, ×4, 23.15, +25.6, left the framework
Cs Na Cs Cs Cs Cs Cs Cs Na Cs Cs Cs Cs Na Cs Cs Cs Cs Cs Cs Na Cs Cs Cs, ×2, 23.28, +18.1
Cs Cs Cs Cs Cs Cs Cs Cs Cs Cs Na Cs Na Cs Cs Cs Cs Cs Cs Na Cs Cs Cs Na, ×4, 23.05, +24.7, left the framework
Cs Na Na Cs Na Cs Cs Cs Cs Cs Cs Cs Cs Cs Cs Cs Cs Cs Cs Cs Na Cs Cs Cs, ×4, 23.20, +21.7, left the framework
Cs Cs Cs Cs Na Cs Cs Cs Cs Cs Cs Cs Cs Na Cs Cs Na Cs Cs Na Cs Cs Cs Cs, ×4, 22.94, +22.5
Cs Cs Cs Cs Cs Na Cs Cs Cs Cs Na Cs Cs Cs Cs Cs Cs Na Cs Cs Na Cs Cs Cs, ×4, 22.85, +25.4, left the framework
Cs Cs Cs Na Cs Cs Cs Cs Na Cs Cs Cs Cs Na Cs Cs Cs Na Cs Cs Cs Cs Cs Cs, ×4, 23.00, +24.0, left the framework
Cs Cs Cs Cs Cs Cs Cs Na Cs Cs Na Na Na Cs Cs Cs Cs Cs Cs Cs Cs Cs Cs Cs, ×4, 23.02, +22.6, left the framework
Cs Cs Cs Cs Cs Cs Cs Cs Na Cs Na Cs Cs Cs Cs Cs Cs Na Na Cs Cs Cs Cs Cs, Cc, ×2, 22.95, +20.7
Cs Cs Cs Cs Cs Cs Na Cs Cs Cs Cs Cs Na Cs Cs Na Cs Cs Cs Na Cs Cs Cs Cs, ×4, 23.15, +21.7, left the framework
Cs Cs Cs Cs Na Na Cs Cs Na Cs Cs Cs Cs Cs Cs Cs Cs Cs Cs Na Cs Cs Cs Cs, ×4, 23.21, +26.2, left the framework
Cs Cs Cs Cs Cs Cs Cs Cs Cs Cs Na Cs Na Cs Cs Cs Cs Cs Cs Na Cs Cs Na Cs, ×4, 22.81, +18.0, left the framework
Cs Cs Cs Cs Cs Na Na Na Cs Cs Cs Cs Na Cs Cs Cs Cs Cs Cs Cs Cs Cs Cs Cs, ×4, 23.02, +26.4
Na Cs Cs Cs Cs Cs Cs Cs Cs Cs Cs Cs Cs Na Cs Cs Cs Na Na Cs Cs Cs Cs Cs, Cc, ×2, 23.06, +25.0
Cs Cs Cs Cs Na Cs Cs Cs Cs Cs Cs Cs Cs Cs Cs Cs Na Cs Cs Na Na Cs Cs Cs, ×4, 23.05, +23.1
Cs Cs Cs Cs Cs Cs Cs Cs Cs Cs Na Cs Na Cs Cs Na Cs Cs Cs Na Cs Cs Cs Cs, ×4, 23.22, +23.5, left the framework
Cs Cs Na Cs Cs Cs Cs Cs Cs Cs Na Cs Na Cs Cs Cs Cs Cs Cs Na Cs Cs Cs Cs, ×4, 23.18, +25.6, left the framework
Na Na Cs Cs Cs Cs Cs Cs Na Cs Cs Cs Na Cs Cs Cs Cs Cs Cs Cs Cs Cs Cs Cs, ×4, 23.14, +26.2
Cs Cs Cs Cs Cs Cs Na Na Cs Cs Cs Na Na Cs Cs Cs Cs Cs Cs Cs Cs Cs Cs Cs, ×4, 23.01, +21.7, left the framework
Cs Cs Cs Cs Cs Cs Cs Cs Cs Cs Na Cs Cs Na Cs Cs Cs Na Na Cs Cs Cs Cs Cs, ×4, 22.97, +26.4
Cs Cs Cs Cs Cs Na Cs Cs Cs Cs Cs Cs Na Na Cs Cs Cs Cs Cs Cs Na Cs Cs Cs, ×4, 22.97, +23.1, left the framework
Na Cs Cs Cs Cs Cs Cs Cs Cs Cs Na Cs Cs Cs Cs Na Cs Cs Cs Na Cs Cs Cs Cs, ×4, 23.02, +18.3, left the framework
Cs Cs Cs Cs Cs Na Cs Cs Cs Cs Na Cs Cs Cs Cs Cs Cs Cs Na Cs Na Cs Cs Cs, Cc, ×2, 22.76, +23.1
Cs Cs Cs Cs Cs Cs Na Na Cs Cs Cs Cs Na Cs Cs Cs Cs Cs Na Cs Cs Cs Cs Cs, ×4, 23.02, +25.9, left the framework
Cs Cs Cs Cs Cs Cs Cs Na Cs Cs Cs Cs Na Cs Cs Cs Cs Cs Cs Na Cs Cs Na Cs, ×4, 22.77, +17.8, left the framework
Cs Na Cs Cs Cs Na Cs Cs Cs Cs Cs Cs Cs Cs Cs Cs Na Cs Cs Cs Na Cs Cs Cs, ×4, 22.55, +8.8, left the framework
Na Cs Cs Na Cs Cs Cs Cs Cs Cs Cs Cs Cs Cs Cs Cs Cs Cs Cs Na Cs Cs Na Cs, ×4, 23.28, +26.0, left the framework
Cs Na Cs Cs Cs Cs Cs Cs Cs Cs Cs Cs Cs Cs Cs Cs Na Na Na Cs Cs Cs Cs Cs, ×4, 23.11, +25.4, left the framework
Na Cs Cs Cs Cs Cs Cs Cs Cs Cs Na Cs Na Cs Cs Cs Cs Cs Cs Cs Na Cs Cs Cs, ×4, 23.15, +24.8, left the framework
Cs Cs Cs Cs Cs Cs Na Cs Cs Cs Cs Cs Na Cs Cs Cs Cs Cs Cs Na Cs Cs Cs Na, ×4, 22.87, +23.9, left the framework
Na Cs Cs Cs Cs Cs Cs Na Cs Cs Na Cs Na Cs Cs Cs Cs Cs Cs Cs Cs Cs Cs Cs, ×4, 22.81, +17.3, left the framework
Cs Cs Cs Cs Cs Na Cs Na Cs Cs Cs Cs Na Cs Cs Cs Cs Cs Na Cs Cs Cs Cs Cs, ×4, 22.98, +24.7, left the framework
Cs Cs Cs Cs Cs Cs Cs Na Cs Cs Cs Cs Na Cs Cs Cs Cs Na Cs Cs Na Cs Cs Cs, ×4, 22.97, +26.3, left the framework
Cs Cs Cs Cs Na Cs Cs Cs Cs Cs Cs Cs Cs Na Cs Cs Cs Cs Cs Cs Na Cs Na Cs, ×4, 23.20, +24.6, left the framework
Cs Cs Cs Cs Cs Cs Na Cs Cs Cs Na Cs Na Cs Na Cs Cs Cs Cs Cs Cs Cs Cs Cs, ×4, 23.00, +23.7, left the framework
Cs Cs Cs Cs Cs Na Na Cs Na Cs Na Cs Cs Cs Cs Cs Cs Cs Cs Cs Cs Cs Cs Cs, Cc, ×2, 22.82, +23.5, left the framework
Cs Cs Cs Cs Cs Cs Cs Na Cs Cs Cs Na Na Cs Cs Cs Cs Cs Na Cs Cs Cs Cs Cs, ×4, 22.97, +22.4, left the framework
Cs Cs Cs Cs Cs Cs Cs Cs Na Cs Cs Cs Cs Cs Cs Cs Na Na Na Cs Cs Cs Cs Cs, ×4, 23.05, +26.1
Cs Na Cs Cs Cs Na Cs Cs Cs Cs Cs Cs Na Na Cs Cs Cs Cs Cs Cs Cs Cs Cs Cs, ×4, 23.05, +23.1
Cs Cs Cs Cs Cs Cs Cs Na Cs Cs Cs Cs Na Na Cs Cs Cs Cs Na Cs Cs Cs Cs Cs, ×4, 22.90, +24.2
Cs Na Cs Cs Cs Na Na Cs Cs Cs Cs Cs Cs Cs Cs Cs Cs Cs Cs Cs Na Cs Cs Cs, ×4, 23.00, +26.4
Cs Na Cs Cs Cs Na Cs Cs Cs Cs Na Cs Cs Cs Cs Cs Cs Cs Na Cs Cs Cs Cs Cs, ×4, 22.91, +25.2, left the framework
Cs Cs Cs Cs Cs Cs Cs Na Cs Cs Na Cs Cs Cs Cs Cs Na Cs Na Cs Cs Cs Cs Cs, ×4, 22.98, +25.0
Cs Cs Cs Cs Cs Cs Na Na Cs Cs Cs Cs Na Cs Na Cs Cs Cs Cs Cs Cs Cs Cs Cs, ×4, 22.99, +25.8, left the framework

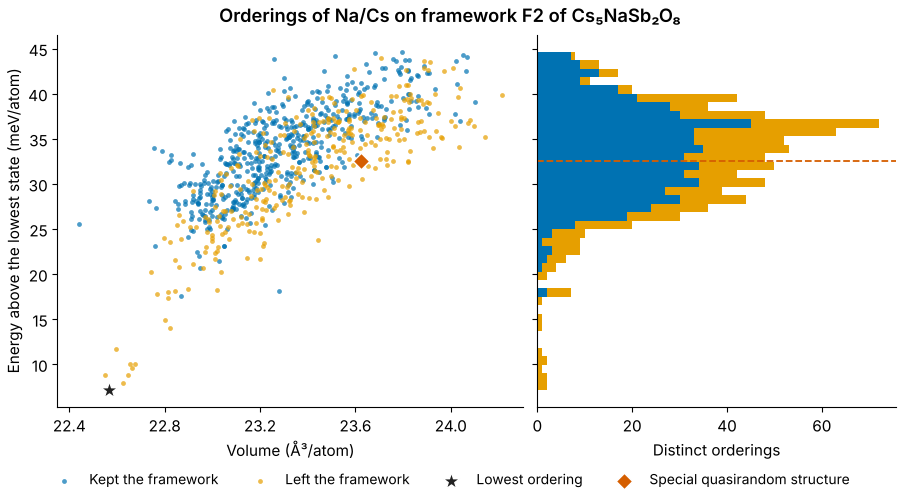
A sample of 850 orderings of Na/Cs in the 64-atom cell of framework F2, weighted towards low energies, lies from +7.2 to +44.7 meV/atom once relaxed. The special quasirandom structure lies at +32.5. In 320 the atoms left the framework.
